# Inelastic neutron scattering: Cs16ScGaFeCoH28, polymorph F2

The nominal charges in Cs16ScGaFeCoH28 are Cs +1, Sc +3, Ga +3, Fe +3, Co +3 and H -1.

The phonons here are calculated in the learned interatomic potential that was used for the structure search.

A neutron that creates a phonon loses that phonon's energy, so the scattering at each momentum transfer Q maps the spectrum. For one mode of angular frequency ω and eigenvector e, the strength is |Σ b·exp(−Q·U·Q/2)·(Q·e)/√m|²·(n + 1)·ħ/(2ω). Σ runs over the primitive cell's N atoms, b is the natural element's coherent scattering length in pymatgen's table, U the atom's mean square displacement, m its mass and n the mode's occupation. The dynamical matrix is taken at Q with the atoms' positions in its phases, so e already holds the phase factor through which the atoms interfere. S(Q, E) is the sum of the strengths in an energy bin, averaged over the directions of Q, and divided by N and by the bin's width. Modes under 0.1 THz are left out.

Polymorph F2 is an ensemble of orderings. This covers ordering F2-1 (P1, 48 atoms) and ordering F2-2 (P1, 48 atoms), which stand for 64% and 36% of its weight at 300 K, each for itself and for any uncalculated orderings that are assigned to it.

## Ordering F2-1

The phonons are the learned potential's, from a supercell of 1920 atoms. In each of 40 shells of Q, 0.25 1/Å thick, 100 vectors were drawn at random. The table gives S(Q, E) in thousandths of fm² per meV and atom, averaged over ranges of Q in 1/Å. Empty rows are skipped. Below the optical modes the scattering comes from few of the vectors, and is the least sure. Warming fills the low modes, but its thermal factor also weakens every one-phonon line, so the warm spectrum can lie under the cold one at high energies.

| Energy (meV) | 20 K, Q 0 to 2 | 20 K, Q 2 to 4 | 20 K, Q 4 to 6 | 20 K, Q 6 to 8 | 20 K, Q 8 to 10 | 300 K, Q 2 to 10 |
| --- | --- | --- | --- | --- | --- | --- |
| 0.0 to 2.6 | 14.4 | 88.8 | 181.9 | 267.0 | 343.9 | 442.9 |
| 2.6 to 5.2 | 11.5 | 74.5 | 150.4 | 253.4 | 330.0 | 254.7 |
| 5.2 to 7.8 | 7.6 | 51.3 | 111.4 | 191.1 | 257.1 | 138.4 |
| 7.8 to 10.4 | 3.3 | 32.0 | 61.3 | 109.0 | 132.3 | 55.8 |
| 10.4 to 13.0 | 0.8 | 13.2 | 24.6 | 44.4 | 46.4 | 26.1 |
| 13.0 to 15.6 | 1.3 | 23.0 | 37.1 | 70.4 | 83.1 | 41.5 |
| 15.6 to 18.2 | 0.3 | 6.4 | 9.5 | 18.5 | 20.0 | 9.9 |
| 18.2 to 20.8 | 0.5 | 6.1 | 11.5 | 20.8 | 23.6 | 10.1 |
| 20.8 to 23.4 | 2.6 | 25.6 | 40.7 | 43.1 | 46.8 | 16.3 |
| 28.6 to 31.2 | 0.7 | 5.0 | 11.0 | 17.4 | 24.2 | 7.7 |
| 31.2 to 33.8 | 1.3 | 15.2 | 21.4 | 14.9 | 7.6 | 3.3 |
| 33.8 to 36.4 | 4.0 | 27.0 | 41.4 | 39.9 | 35.9 | 13.2 |
| 36.4 to 39.0 | 3.0 | 15.1 | 20.1 | 14.8 | 6.9 | 4.3 |
| 39.0 to 41.6 | 2.1 | 10.0 | 13.4 | 9.4 | 4.5 | 2.9 |
| 41.6 to 44.2 | 2.2 | 11.9 | 15.7 | 11.5 | 5.7 | 3.8 |
| 44.2 to 46.8 | 1.3 | 16.8 | 24.0 | 24.4 | 16.6 | 8.9 |
| 46.8 to 49.4 | 2.5 | 25.2 | 35.0 | 32.7 | 23.1 | 12.5 |
| 49.4 to 52.0 | 2.4 | 15.7 | 22.6 | 18.2 | 11.7 | 6.3 |
| 52.0 to 54.6 | 1.4 | 7.4 | 11.7 | 8.5 | 4.5 | 2.6 |
| 54.6 to 57.2 | 3.3 | 18.9 | 28.6 | 26.0 | 15.6 | 8.4 |
| 57.2 to 59.8 | 2.1 | 20.1 | 27.2 | 29.1 | 20.3 | 9.8 |
| 59.8 to 62.4 | 3.2 | 25.7 | 37.2 | 36.5 | 26.7 | 12.7 |
| 62.4 to 65.0 | 2.1 | 19.2 | 26.2 | 28.0 | 18.2 | 9.5 |
| 65.0 to 67.6 | 2.9 | 15.5 | 23.9 | 20.1 | 12.3 | 6.9 |
| 67.6 to 70.2 | 2.8 | 23.6 | 38.8 | 40.3 | 30.4 | 13.5 |
| 70.2 to 72.8 | 1.3 | 6.6 | 11.2 | 9.6 | 5.4 | 3.0 |
| 72.8 to 75.3 | 2.5 | 14.6 | 23.3 | 21.2 | 13.5 | 7.3 |
| 75.3 to 77.9 | 2.5 | 14.0 | 23.9 | 24.1 | 14.4 | 7.5 |
| 77.9 to 80.5 | 3.3 | 18.3 | 30.7 | 29.1 | 19.0 | 9.6 |
| 80.5 to 83.1 | 2.9 | 14.6 | 25.4 | 24.8 | 15.7 | 8.3 |
| 83.1 to 85.7 | 2.6 | 13.4 | 22.0 | 22.8 | 15.4 | 7.1 |
| 85.7 to 88.3 | 2.4 | 11.2 | 20.2 | 19.9 | 13.7 | 6.6 |
| 88.3 to 90.9 | 3.4 | 19.0 | 32.8 | 33.0 | 23.0 | 10.6 |
| 90.9 to 93.5 | 2.1 | 8.8 | 16.0 | 15.1 | 9.9 | 4.5 |
| 93.5 to 96.1 | 3.2 | 9.8 | 19.5 | 18.1 | 12.1 | 5.1 |
| 96.1 to 98.7 | 4.8 | 18.1 | 32.6 | 33.4 | 22.4 | 9.5 |
| 98.7 to 101.3 | 3.1 | 9.9 | 19.4 | 19.7 | 12.3 | 5.0 |
| 101.3 to 103.9 | 4.3 | 17.7 | 33.9 | 32.9 | 23.7 | 9.5 |
| 103.9 to 106.5 | 1.2 | 4.8 | 10.4 | 12.1 | 9.8 | 3.7 |
| 106.5 to 109.1 | 2.3 | 9.9 | 20.7 | 21.8 | 17.6 | 7.3 |
| 111.7 to 114.3 | 1.2 | 4.5 | 10.4 | 11.5 | 8.8 | 3.7 |
| 116.9 to 119.5 | 0.7 | 4.6 | 9.2 | 10.9 | 8.9 | 3.5 |
| 119.5 to 122.1 | 1.1 | 4.6 | 9.9 | 10.6 | 9.3 | 3.7 |
| 129.9 to 132.5 | 1.9 | 8.1 | 17.0 | 20.8 | 17.3 | 6.6 |
| 145.5 to 148.1 | 0.6 | 3.8 | 7.2 | 9.4 | 7.6 | 2.7 |
| 158.5 to 161.1 | 0.8 | 3.6 | 6.8 | 7.6 | 6.6 | 2.4 |
| 179.3 to 181.9 | 0.2 | 1.9 | 3.7 | 5.1 | 5.3 | 1.6 |
| 181.9 to 184.5 | 0.1 | 1.0 | 2.2 | 2.9 | 2.5 | 0.9 |
| 184.5 to 187.1 | 0.2 | 1.8 | 3.7 | 3.8 | 4.5 | 1.2 |
| 187.1 to 189.7 | 0.1 | 1.2 | 2.7 | 3.2 | 3.5 | 0.9 |
| 189.7 to 192.3 | 0.4 | 2.6 | 5.9 | 7.6 | 7.3 | 2.3 |
| 192.3 to 194.9 | 0.1 | 1.0 | 2.4 | 3.0 | 3.0 | 0.9 |
| 194.9 to 197.5 | 0.6 | 4.4 | 9.7 | 11.5 | 11.3 | 3.6 |
| 200.1 to 202.7 | 0.3 | 3.1 | 6.0 | 7.7 | 7.2 | 2.5 |
| 202.7 to 205.3 | 0.5 | 3.0 | 5.9 | 7.0 | 6.6 | 2.2 |
| 205.3 to 207.9 | 0.7 | 2.9 | 5.5 | 6.6 | 6.7 | 1.8 |
| 207.9 to 210.5 | 0.0 | 0.0 | 0.0 | 0.1 | 0.0 | 0.0 |
| 213.1 to 215.7 | 0.5 | 3.0 | 5.5 | 6.4 | 7.1 | 2.1 |
| 215.7 to 218.3 | 1.2 | 5.4 | 11.1 | 13.9 | 11.8 | 4.1 |
| 218.3 to 220.9 | 0.4 | 2.6 | 4.8 | 4.7 | 4.5 | 0.8 |
| 220.9 to 223.5 | 0.3 | 2.3 | 4.1 | 4.1 | 3.3 | 0.5 |
| 223.5 to 226.0 | 0.9 | 5.2 | 10.2 | 11.4 | 9.6 | 2.8 |
| 228.6 to 231.2 | 0.9 | 1.9 | 3.8 | 4.5 | 3.5 | 0.5 |

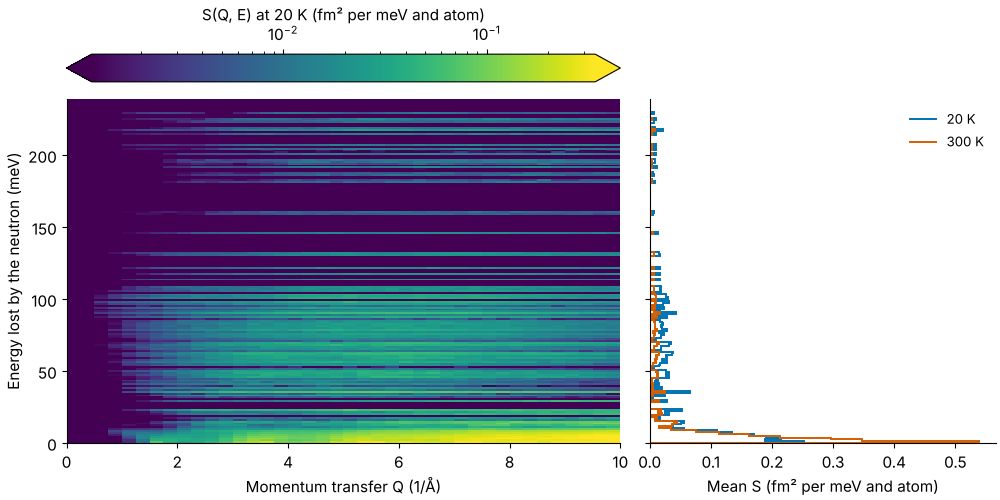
The coherent one-phonon scattering by a powder of ordering F2-1 at 20 K (left, on a logarithmic scale), and its mean over Q from 2 to 10 1/Å at two temperatures (right). The speckle comes from sampling 100 vectors in each shell of Q.

These are the peaks of the mean spectrum at 20 K. A peak is a bin, 1.30 meV wide, that stands over three combined standard errors above the dip between it and any higher one. The search starts after the first bin that lies wholly above 0.1 THz, and at most the ten highest are listed.

| Energy (meV) | THz | S (fm² per meV and atom) | Standard error of S over ten batches of directions |
| --- | --- | --- | --- |
| 3.2 | 0.79 | 0.2145 | ±0.0021 |
| 14.9 | 3.61 | 0.0553 | ±0.0008 |
| 20.1 | 4.87 | 0.0310 | ±0.0005 |
| 22.7 | 5.50 | 0.0525 | ±0.0007 |
| 35.7 | 8.64 | 0.0659 | ±0.0012 |
| 48.7 | 11.78 | 0.0312 | ±0.0006 |
| 63.0 | 15.24 | 0.0377 | ±0.0006 |
| 69.5 | 16.81 | 0.0346 | ±0.0006 |
| 90.3 | 21.83 | 0.0426 | ±0.0003 |
| 98.1 | 23.72 | 0.0317 | ±0.0005 |

## Ordering F2-2

The phonons are the learned potential's, from a supercell of 1920 atoms. In each of 40 shells of Q, 0.25 1/Å thick, 100 vectors were drawn at random. The table gives S(Q, E) in thousandths of fm² per meV and atom, averaged over ranges of Q in 1/Å. Empty rows are skipped. Below the optical modes the scattering comes from few of the vectors, and is the least sure. Warming fills the low modes, but its thermal factor also weakens every one-phonon line, so the warm spectrum can lie under the cold one at high energies.

| Energy (meV) | 20 K, Q 0 to 2 | 20 K, Q 2 to 4 | 20 K, Q 4 to 6 | 20 K, Q 6 to 8 | 20 K, Q 8 to 10 | 300 K, Q 2 to 10 |
| --- | --- | --- | --- | --- | --- | --- |
| 0.0 to 2.6 | 14.5 | 79.7 | 154.2 | 258.1 | 312.3 | 405.2 |
| 2.6 to 5.2 | 11.5 | 76.0 | 153.6 | 256.2 | 335.1 | 269.5 |
| 5.2 to 7.8 | 7.7 | 52.5 | 114.5 | 197.1 | 264.6 | 147.3 |
| 7.8 to 10.4 | 3.3 | 31.6 | 60.2 | 108.2 | 133.3 | 57.5 |
| 10.4 to 13.0 | 0.7 | 14.5 | 26.3 | 46.2 | 50.6 | 29.4 |
| 13.0 to 15.6 | 1.3 | 20.3 | 32.0 | 61.8 | 69.2 | 37.7 |
| 15.6 to 18.2 | 0.4 | 7.6 | 11.1 | 22.7 | 28.0 | 13.3 |
| 18.2 to 20.8 | 0.5 | 5.9 | 11.5 | 20.3 | 24.0 | 10.3 |
| 20.8 to 23.4 | 2.7 | 25.7 | 41.5 | 44.1 | 48.1 | 17.3 |
| 28.6 to 31.2 | 0.8 | 5.2 | 11.9 | 18.0 | 25.2 | 8.2 |
| 31.2 to 33.8 | 1.4 | 15.3 | 21.3 | 14.9 | 7.6 | 3.5 |
| 33.8 to 36.4 | 4.5 | 29.6 | 45.5 | 43.2 | 36.6 | 14.5 |
| 36.4 to 39.0 | 1.6 | 7.7 | 11.2 | 8.3 | 3.7 | 2.4 |
| 39.0 to 41.6 | 2.3 | 11.3 | 14.5 | 10.8 | 5.2 | 3.3 |
| 41.6 to 44.2 | 2.9 | 15.6 | 20.7 | 15.1 | 7.6 | 5.1 |
| 44.2 to 46.8 | 1.7 | 29.3 | 41.0 | 41.6 | 31.6 | 16.5 |
| 46.8 to 49.4 | 2.2 | 17.5 | 24.8 | 24.3 | 15.2 | 8.7 |
| 49.4 to 52.0 | 2.7 | 18.0 | 27.2 | 23.5 | 15.1 | 7.9 |
| 52.0 to 54.6 | 0.5 | 4.2 | 6.0 | 5.4 | 2.9 | 1.7 |
| 54.6 to 57.2 | 4.2 | 23.9 | 37.0 | 30.4 | 19.0 | 10.2 |
| 57.2 to 59.8 | 1.2 | 6.8 | 10.1 | 9.5 | 5.5 | 3.1 |
| 59.8 to 62.4 | 2.7 | 25.4 | 34.3 | 34.8 | 24.4 | 12.0 |
| 62.4 to 65.0 | 2.6 | 20.0 | 29.3 | 30.2 | 20.9 | 10.5 |
| 65.0 to 67.6 | 2.2 | 14.2 | 20.2 | 19.5 | 12.2 | 6.8 |
| 67.6 to 70.2 | 3.6 | 26.6 | 42.6 | 43.3 | 30.5 | 15.2 |
| 70.2 to 72.8 | 1.7 | 9.4 | 15.0 | 13.4 | 8.1 | 4.5 |
| 72.8 to 75.4 | 2.4 | 12.8 | 22.1 | 19.7 | 12.2 | 6.8 |
| 75.4 to 78.0 | 2.4 | 13.8 | 21.4 | 21.7 | 12.8 | 7.1 |
| 78.0 to 80.6 | 3.8 | 21.0 | 38.0 | 36.8 | 25.8 | 12.5 |
| 80.6 to 83.2 | 3.1 | 17.0 | 28.2 | 28.9 | 18.2 | 9.8 |
| 83.2 to 85.8 | 1.9 | 9.9 | 16.5 | 17.0 | 11.2 | 5.6 |
| 85.8 to 88.4 | 2.6 | 12.7 | 21.5 | 22.7 | 15.2 | 7.4 |
| 88.4 to 91.0 | 3.4 | 20.0 | 32.7 | 32.3 | 23.2 | 10.7 |
| 91.0 to 93.6 | 1.6 | 6.6 | 12.2 | 10.9 | 7.3 | 3.2 |
| 93.6 to 96.2 | 4.6 | 14.6 | 29.1 | 28.7 | 18.6 | 8.3 |
| 96.2 to 98.8 | 5.5 | 18.7 | 37.0 | 35.7 | 25.5 | 10.7 |
| 98.8 to 101.4 | 1.6 | 6.2 | 11.0 | 9.8 | 5.9 | 2.4 |
| 101.4 to 104.0 | 4.3 | 16.7 | 30.7 | 30.4 | 22.2 | 8.5 |
| 104.0 to 106.6 | 1.1 | 4.9 | 10.5 | 10.8 | 8.5 | 3.3 |
| 106.6 to 109.2 | 2.0 | 9.6 | 20.2 | 21.2 | 16.9 | 7.0 |
| 109.2 to 111.8 | 1.3 | 4.4 | 10.5 | 11.8 | 8.2 | 3.5 |
| 114.4 to 117.0 | 1.0 | 4.7 | 9.6 | 10.9 | 8.6 | 3.6 |
| 119.6 to 122.2 | 0.9 | 4.3 | 9.8 | 11.0 | 9.1 | 3.6 |
| 127.4 to 130.0 | 0.9 | 3.7 | 8.4 | 10.5 | 8.7 | 3.3 |
| 130.0 to 132.6 | 1.0 | 4.3 | 8.7 | 10.1 | 8.5 | 3.4 |
| 143.0 to 145.6 | 0.6 | 3.8 | 7.2 | 9.4 | 7.5 | 2.7 |
| 156.0 to 158.6 | 0.8 | 3.7 | 6.8 | 7.6 | 6.6 | 2.5 |
| 179.4 to 182.0 | 0.1 | 0.5 | 1.0 | 1.2 | 1.3 | 0.4 |
| 182.0 to 184.6 | 0.2 | 2.5 | 5.2 | 6.1 | 6.4 | 2.0 |
| 184.6 to 187.2 | 0.3 | 2.8 | 6.2 | 7.6 | 7.8 | 2.4 |
| 187.2 to 189.8 | 0.1 | 0.3 | 0.8 | 1.2 | 0.9 | 0.3 |
| 189.8 to 192.4 | 0.3 | 2.3 | 4.8 | 6.7 | 6.1 | 2.0 |
| 192.4 to 195.0 | 0.2 | 1.7 | 3.7 | 4.7 | 3.8 | 1.4 |
| 195.0 to 197.6 | 0.6 | 4.0 | 8.6 | 9.6 | 10.2 | 3.1 |
| 200.2 to 202.8 | 0.3 | 2.9 | 5.9 | 7.3 | 6.7 | 2.3 |
| 202.8 to 205.4 | 0.5 | 3.1 | 5.4 | 6.3 | 6.6 | 2.1 |
| 208.0 to 210.6 | 0.7 | 2.7 | 5.8 | 7.1 | 6.2 | 2.2 |
| 210.6 to 213.2 | 0.6 | 2.8 | 5.7 | 6.9 | 6.6 | 2.1 |
| 215.8 to 218.4 | 1.2 | 5.7 | 11.1 | 13.5 | 13.2 | 4.1 |
| 218.4 to 221.0 | 0.3 | 2.6 | 4.8 | 4.7 | 4.6 | 0.8 |
| 221.0 to 223.6 | 0.3 | 2.3 | 4.0 | 4.1 | 3.3 | 0.5 |
| 223.6 to 226.2 | 0.3 | 2.4 | 4.5 | 4.5 | 3.4 | 0.6 |
| 226.2 to 228.8 | 0.6 | 2.7 | 5.4 | 7.1 | 6.1 | 2.0 |
| 228.8 to 231.4 | 0.9 | 1.9 | 3.9 | 4.6 | 3.6 | 0.5 |

These are the peaks of the mean spectrum at 20 K. A peak is a bin, 1.30 meV wide, that stands over three combined standard errors above the dip between it and any higher one. The search starts after the first bin that lies wholly above 0.1 THz, and at most the ten highest are listed.

| Energy (meV) | THz | S (fm² per meV and atom) | Standard error of S over ten batches of directions |
| --- | --- | --- | --- |
| 3.3 | 0.79 | 0.2181 | ±0.0024 |
| 15.0 | 3.62 | 0.0474 | ±0.0009 |
| 21.5 | 5.19 | 0.0406 | ±0.0011 |
| 35.8 | 8.65 | 0.0655 | ±0.0010 |
| 44.9 | 10.85 | 0.0446 | ±0.0005 |
| 61.8 | 14.93 | 0.0503 | ±0.0005 |
| 68.3 | 16.50 | 0.0366 | ±0.0005 |
| 78.7 | 19.02 | 0.0390 | ±0.0006 |
| 98.2 | 23.74 | 0.0490 | ±0.0004 |
| 102.1 | 24.68 | 0.0402 | ±0.0004 |

## Limits

As a test, six supercells were drawn from the harmonic phonons' own distribution of displacements, with zero-point motion. This is the rms force that the harmonic constants miss in them, as a share of the whole, at the first of 100, 300 and 600 K where it passes 40%. The test's supercell is smaller than the phonons', and has harmonic constants of its own. A large share need not shift an element's mean frequency much.

| T (K) | All atoms of ordering F2-1 | H | Sc | Fe | Co | Ga | Cs |
| --- | --- | --- | --- | --- | --- | --- | --- |
| 100 | 39% | 38% | 39% | 34% | 38% | 45% | 43% |
| 300 | 44% | 45% | 40% | 39% | 35% | 57% | 51% |

| T (K) | All atoms of ordering F2-2 | H | Sc | Fe | Co | Ga | Cs |
| --- | --- | --- | --- | --- | --- | --- | --- |
| 100 | 37% | 36% | 38% | 35% | 38% | 38% | 42% |
| 300 | 48% | 49% | 43% | 42% | 42% | 52% | 53% |

The bars cover the sampling alone. Incoherent scattering, absorption, scattering by several phonons and the modes' widths are left out, as is which Q and E an instrument can reach. With the force constants interpolated between the supercell's own wave vectors, ordering F2-1 has imaginary modes down to 0.22i THz, which are left out of any sum that meets them. At q = (1/2, 1/2, 0) in the conventional cell's reciprocal axes, interpolation gives 0.22i THz, and a supercell that holds that wave vector gives 0.20i THz. So the potential has a weak instability there, and values that hang on the lowest modes are unsure. In ordering F2-1 44% of the rms force at 300 K isn't harmonic, so its values at that temperature and above are rough. For Ga in ordering F2-1 45% of the rms force isn't harmonic at 100 K, so that element's motion is rough from there. In ordering F2-2 48% of the rms force at 300 K isn't harmonic, so its values at that temperature and above are rough. For Cs in ordering F2-2 42% of the rms force isn't harmonic at 100 K, so that element's motion is rough from there. No separate long-range electric term is added to the phonons, so the splitting of longitudinal from transverse optical modes is missing at Γ and rough near it. The potential has no spins, and magnetic scattering is left out. Ordinary hydrogen scatters mostly incoherently, so a measured spectrum would follow its own motion instead.
